# Isotope shifts of the vibrations: TaTi4NbVPS16Cl4, polymorph F1

The nominal charges in TaTi4NbVPS16Cl4 are Ta +5, Ti +4, Nb +5, V +5, P +5, S -2 and Cl -1.

## Ordering F1-1 (P1)

It stands for 92% of the polymorph at 300 K. Its modes are its own, so what follows isn't averaged with other orderings.

The modes are from r²SCAN+rVV10 with a Hubbard U of 4.44 eV on Ti and 4.55 eV on V, in our DFT code. The log of the vibrations tells of the spins and the U.

Changing an isotope changes the masses and leaves the force constants alone, so the shifts show which atoms each line belongs to. The dynamical matrix was built again from the force constants that were calculated for the vibrations at Γ, with each of the elements below in turn given another mass, and modes were paired by the overlap of their eigenvectors. A star marks a pair whose squared overlap is under 0.7, where the new mass mixes neighbouring modes and the shift means little. The masses are physical constants.

| Element | Usual mass (amu) | Substituted mass (amu) |
| --- | --- | --- |
| S | 32.060 | 33.968 |
| Cl | 35.450 | 36.966 |
| Ti | 47.867 | 49.945 |

| cm⁻¹ | Symmetry | S's share (%), and shift with ³⁴S (cm⁻¹) | Cl's share (%), and shift with ³⁷Cl (cm⁻¹) | Ti's share (%), and shift with ⁵⁰Ti (cm⁻¹) |
| --- | --- | --- | --- | --- |
| 58.3 | A | 54, -0.91 | 9, -0.11 | 14, -0.18 |
| 64.5 | A | 42, -0.80 | 15, -0.21 | 11, -0.16 |
| 65.1 | A | 45, -0.86 | 6, -0.08 | 5, -0.07 |
| 67.2 | A | 35, -0.69 | 5, -0.07 | 14, -0.21 |
| 70.6 | A | 39, -0.81 | 14, -0.22 | 36, -0.56 |
| 74.3 | A | 40, -0.87 | 12, -0.19 | 18, -0.30 |
| 74.8 | A | 41, -0.91 | 19, -0.31 | 14, -0.22 |
| 76.7 | A | 38, -0.85 | 13, -0.21 | 36, -0.56 |
| 77.7 | A | 42, -0.96 | 16, -0.27 | 19, -0.32 |
| 82.7 | A | 32, -0.77 | 25, -0.44 | 23, -0.42 |
| 84.2 | A | 46, -1.14 | 17, -0.31 | 11, -0.19 |
| 92.2 | A | 49, -1.47 | 15, -0.30 | 19, -0.38 |
| 93.2 | A | 43, -1.16 | 13, -0.26 | 13, -0.27 |
| 94.1 | A | 45, -1.10 | 17, -0.35 | 18, -0.36 |
| 97.4 | A | 33, -0.95 | 18, -0.38 | 33, -0.70 |
| 100.6 | A | 50, -1.54 | 27, -0.58 | 9, -0.21 |
| 102.8 | A | 41, -1.25 | 22, -0.49 | 14, -0.31 |
| 105.9 | A | 33, -1.11 | 15, -0.36 | 36, -0.80 |
| 107.9 | A | 53, -1.68 | 20, -0.46 | 12, -0.29 |
| 108.3 | A | 54, -1.66 | 20, -0.46 | 12, -0.28 |
| 109.4 | A | 41, -1.22 | 25, -0.57 | 18, -0.41 |
| 112.1 | A | 47, -1.53 | 12, -0.27 | 20, -0.52 |
| 113.1 | A | 47, -1.56 | 10, -0.24 | 17, -0.38 |
| 116.5 | A | 37, -1.30 | 12, -0.32 | 14, -0.42 |
| 117.0 | A | 44, -1.50 | 18, -0.43 | 24, -0.55 |
| 118.4 | A | 47, -1.63 | 11, -0.27 | 26, -0.65 |
| 120.5 | A | 46, -1.59 | 11, -0.29 | 16, -0.41 |
| 122.1 | A | 45, -1.77 | 32, -0.86 | 9, -0.23 |
| 124.2 | A | 28, -0.99 | 33, -0.93 | 16, -0.41 |
| 125.8 | A | 35, -0.92* | 19, -0.54 | 15, -0.41 |
| 126.0 | A | 46, -1.99* | 12, -0.24 | 10, -0.26 |
| 128.7 | A | 60, -2.09 | 25, -0.65 | 6, -0.17 |
| 132.2 | A | 64, -2.44 | 12, -0.36 | 9, -0.27 |
| 133.4 | A | 57, -2.18 | 13, -0.39 | 11, -0.32 |
| 136.5 | A | 63, -2.42 | 9, -0.28 | 9, -0.27 |
| 138.2 | A | 34, -1.30 | 35, -1.01 | 11, -0.33 |
| 141.3 | A | 40, -1.70 | 30, -0.97 | 16, -0.52 |
| 141.7 | A | 47, -2.05 | 25, -0.80 | 19, -0.59 |
| 143.3 | A | 52, -2.19 | 16, -0.44 | 18, -0.56 |
| 143.6 | A | 43, -1.67 | 21, -0.59 | 13, -0.39 |
| 148.0 | A | 55, -2.36 | 11, -0.43 | 11, -0.36 |
| 149.4 | A | 27, -1.29 | 47, -1.67 | 18, -0.59 |
| 150.6 | A | 30, -1.20 | 37, -0.87 | 20, -0.62 |
| 151.2 | A | 22, -0.95 | 56, -1.76 | 14, -0.45 |
| 154.3 | A | 17, -0.83 | 71, -2.28 | 3, -0.10 |
| 157.4 | A | 45, -2.03 | 16, -0.49 | 17, -0.58 |
| 159.6 | A | 45, -2.07 | 22, -0.73 | 6, -0.19 |
| 163.5 | A | 28, -1.46 | 44, -1.86* | 15, -0.55 |
| 164.2 | A | 22, -1.14 | 61, -1.77* | 6, -0.20 |
| 165.6 | A | 42, -2.01 | 22, -0.75 | 20, -0.74 |
| 166.2 | A | 41, -2.09 | 30, -1.22 | 15, -0.54 |
| 167.6 | A | 38, -2.04* | 33, -1.08 | 12, -0.42 |
| 169.0 | A | 29, -0.83 | 51, -1.91 | 12, -0.41 |
| 170.3 | A | 55, -2.67 | 14, -0.46 | 14, -0.58 |
| 170.6 | A | 84, -4.54* | 10, -0.28 | 4, -0.12 |
| 172.4 | A | 44, -2.11 | 24, -0.86 | 16, -0.60 |
| 173.7 | A | 51, -2.36 | 18, -0.58 | 26, -0.89 |
| 183.1 | A | 37, -2.10 | 31, -1.23 | 10, -0.41 |
| 186.6 | A | 62, -3.47 | 17, -0.69 | 9, -0.38 |
| 188.6 | A | 58, -3.58 | 20, -0.88 | 9, -0.37 |
| 189.4 | A | 70, -3.66 | 14, -0.53 | 9, -0.35 |
| 191.0 | A | 54, -2.89* | 25, -0.94 | 12, -0.49 |
| 193.2 | A | 82, -4.32* | 7, -0.27 | 5, -0.21 |
| 195.7 | A | 78, -4.41 | 9, -0.43 | 6, -0.25 |
| 198.3 | A | 35, -1.92 | 40, -1.59 | 11, -0.49 |
| 200.4 | A | 60, -3.52 | 13, -1.32* | 7, -0.29 |
| 202.2 | A | 32, -2.30* | 55, -1.57* | 8, -0.33 |
| 205.5 | A | 83, -4.47* | 7, -0.30 | 1, -0.05 |
| 206.6 | A | 63, -3.92 | 22, -1.01 | 7, -0.32 |
| 207.7 | A | 57, -3.58 | 25, -1.11 | 4, -0.19 |
| 212.3 | A | 44, -3.02 | 41, -2.02 | 5, -0.23 |
| 213.9 | A | 87, -5.26 | 8, -0.39 | 4, -0.18 |
| 215.4 | A | 47, -3.13* | 44, -1.76 | 6, -0.28 |
| 216.3 | A | 49, -2.51* | 40, -1.65 | 3, -0.14 |
| 219.2 | A | 47, -3.05 | 23, -1.04 | 10, -0.48 |
| 222.3 | A | 65, -4.49 | 23, -1.48 | 6, -0.30 |
| 223.6 | A | 51, -3.26* | 36, -1.34* | 9, -0.45 |
| 226.2 | A | 70, -4.37 | 20, -0.89 | 6, -0.31 |
| 228.3 | A | 71, -4.83 | 13, -0.74 | 8, -0.44 |
| 230.9 | A | 59, -4.22 | 25, -1.29 | 12, -0.59 |
| 233.4 | A | 69, -5.10 | 16, -0.91 | 8, -0.41 |
| 235.3 | A | 72, -5.03 | 13, -0.79 | 7, -0.42 |
| 236.5 | A | 66, -3.99* | 16, -0.58 | 6, -0.28* |
| 237.0 | A | 56, -3.31* | 26, -1.76* | 12, -0.68* |
| 237.4 | A | 64, -5.57* | 22, -0.98* | 8, -0.40 |
| 238.6 | A | 43, -3.30* | 36, -1.43* | 8, -0.41 |
| 239.6 | A | 66, -4.79* | 9, -0.21 | 8, -0.47* |
| 239.8 | A | 58, -3.69* | 22, -1.16* | 11, -0.52* |
| 240.3 | A | 59, -3.65* | 15, -0.69 | 5, -0.27 |
| 242.4 | A | 71, -4.22* | 13, -0.56 | 8, -0.35 |
| 245.5 | A | 70, -5.18 | 12, -0.65 | 5, -0.27 |
| 247.7 | A | 69, -4.77* | 7, -0.33 | 5, -0.27 |
| 248.6 | A | 66, -4.63* | 4, -0.19 | 12, -0.71 |
| 248.8 | A | 76, -5.30* | 3, -0.19 | 4, -0.19 |
| 250.2 | A | 69, -4.87 | 14, -0.71 | 10, -0.63 |
| 251.3 | A | 67, -4.54 | 14, -0.70 | 13, -0.59 |
| 252.7 | A | 69, -5.00 | 11, -0.56 | 9, -0.46 |
| 253.9 | A | 77, -5.14 | 9, -0.37 | 5, -0.25 |
| 256.0 | A | 69, -5.15 | 5, -0.26 | 10, -0.61 |
| 257.7 | A | 74, -5.49 | 8, -0.43 | 9, -0.50 |
| 259.1 | A | 70, -5.50 | 8, -0.46 | 7, -0.36 |
| 260.3 | A | 70, -4.96 | 9, -0.46 | 10, -0.56 |
| 261.4 | A | 73, -5.35 | 3, -0.17 | 6, -0.32 |
| 264.7 | A | 72, -5.39 | 6, -0.34 | 6, -0.39 |
| 266.3 | A | 54, -4.36 | 9, -0.50 | 24, -1.41 |
| 268.4 | A | 61, -4.54 | 7, -0.37 | 10, -0.78* |
| 269.2 | A | 55, -4.77* | 9, -0.54 | 20, -0.99* |
| 270.3 | A | 70, -5.11* | 7, -0.37* | 12, -0.84* |
| 270.6 | A | 63, -4.62* | 10, -0.53* | 12, -0.56 |
| 272.7 | A | 75, -5.78 | 7, -0.40 | 11, -0.71 |
| 273.8 | A | 51, -3.91 | 11, -0.63 | 27, -1.39 |
| 274.6 | A | 71, -5.53 | 6, -0.28 | 19, -1.07 |
| 276.9 | A | 59, -5.04* | 17, -0.97 | 15, -0.88 |
| 278.4 | A | 72, -5.47 | 4, -0.19 | 6, -0.33 |
| 280.6 | A | 75, -5.75 | 5, -0.28 | 8, -0.53 |
| 283.5 | A | 33, -2.46 | 22, -0.92* | 32, -1.97 |
| 284.0 | A | 37, -3.82* | 32, -2.13* | 23, -1.41 |
| 287.4 | A | 65, -4.81 | 6, -0.29 | 19, -1.12 |
| 289.2 | A | 57, -4.54 | 7, -0.38 | 27, -1.62 |
| 291.5 | A | 46, -3.58 | 9, -0.51 | 37, -2.19 |
| 295.0 | A | 49, -3.91 | 9, -0.51 | 40, -2.50 |
| 297.2 | A | 52, -4.36 | 2, -0.09 | 44, -2.69 |
| 300.9 | A | 58, -4.89 | 3, -0.17 | 29, -1.88 |
| 302.8 | A | 62, -5.35 | 5, -0.28 | 15, -1.20 |
| 305.2 | A | 56, -4.88 | 4, -0.21 | 30, -2.08 |
| 306.9 | A | 56, -5.03 | 4, -0.45* | 34, -2.21* |
| 307.0 | A | 56, -4.92 | 6, -0.19* | 33, -2.17* |
| 307.7 | A | 50, -4.40 | 2, -0.08 | 40, -2.17* |
| 312.1 | A | 60, -5.15 | 3, -0.16 | 17, -1.01 |
| 315.9 | A | 64, -5.85 | 1, -0.07 | 29, -1.96 |
| 318.2 | A | 60, -5.58 | 1, -0.04 | 19, -1.22 |
| 320.4 | A | 81, -7.21 | 1, -0.04 | 10, -0.74 |
| 325.3 | A | 60, -5.55 | 2, -0.15 | 33, -2.31 |
| 326.8 | A | 64, -6.06 | 2, -0.13 | 29, -2.08 |
| 328.6 | A | 67, -5.96 | 1, -0.06 | 24, -1.51 |
| 329.6 | A | 66, -6.44* | 2, -0.11 | 27, -1.77 |
| 330.5 | A | 71, -6.12* | 1, -0.07 | 12, -0.75 |
| 334.8 | A | 64, -6.32 | 0, -0.02 | 30, -2.21 |
| 336.7 | A | 68, -6.08 | 2, -0.14 | 24, -1.48 |
| 338.0 | A | 80, -7.62 | 1, -0.07 | 13, -0.70 |
| 338.3 | A | 64, -6.06 | 3, -0.16 | 29, -2.14 |
| 341.0 | A | 77, -7.30 | 1, -0.07 | 14, -0.95 |
| 346.0 | A | 71, -6.70 | 1, -0.09 | 17, -1.12 |
| 349.7 | A | 73, -7.27 | 2, -0.11 | 21, -1.61 |
| 354.5 | A | 73, -7.34 | 2, -0.14 | 21, -1.67 |
| 356.8 | A | 79, -7.88 | 1, -0.04 | 11, -0.80 |
| 358.6 | A | 71, -7.18 | 1, -0.09 | 22, -1.50 |
| 361.8 | A | 82, -8.21 | 0, -0.03 | 12, -0.80 |
| 367.3 | A | 78, -7.85 | 0, -0.02 | 18, -1.11 |
| 368.6 | A | 58, -5.93 | 1, -0.08 | 39, -3.09 |
| 381.6 | A | 49, -5.17 | 3, -0.21 | 46, -3.58 |
| 409.8 | A | 48, -5.49 | 0, -0.02 | 1, -0.09 |
| 411.1 | A | 48, -5.56 | 0, -0.02 | 2, -0.13 |
| 421.3 | A | 48, -5.71 | 0, -0.02 | 1, -0.09 |
| 430.5 | A | 50, -6.07 | 0, -0.02 | 1, -0.09 |
| 445.4 | A | 49, -6.05 | 0, -0.01 | 1, -0.08 |
| 455.5 | A | 49, -6.20 | 0, -0.01 | 1, -0.12 |
| 524.1 | A | 97, -14.49 | 0, 0.00 | 0, -0.01 |
| 532.5 | A | 99, -15.05 | 0, 0.00 | 0, -0.03 |
| 537.9 | A | 98, -15.09 | 0, 0.00 | 1, -0.15 |
| 538.4 | A | 99, -15.19 | 0, 0.00 | 1, -0.06 |
| 539.9 | A | 98, -15.03 | 0, 0.00 | 2, -0.17 |
| 544.8 | A | 99, -15.34 | 0, 0.00 | 0, -0.06 |
| 547.7 | A | 98, -15.35 | 0, 0.00 | 0, -0.05 |
| 552.5 | A | 98, -15.41 | 0, 0.00 | 1, -0.09 |

For a small change of mass, or a mode that the element dominates, and unless the mode mixes with a near one of its own symmetry, a shift is close to ω[√(1 − s(1 − m/m′)) − 1], where m and m′ are the two masses and s is the element's share of the kinetic energy. That is exact for a diatomic molecule, and for any mode to first order in the change of mass. For the mode at 553 cm⁻¹ (A) with ³⁴S that is 552.5 × [√(1 − 0.980 × 0.0562) − 1] = -15.42 cm⁻¹, against -15.41 from the whole matrix. The shifts are harmonic, and leave out the change of volume and the disorder of a mixture of isotopes.

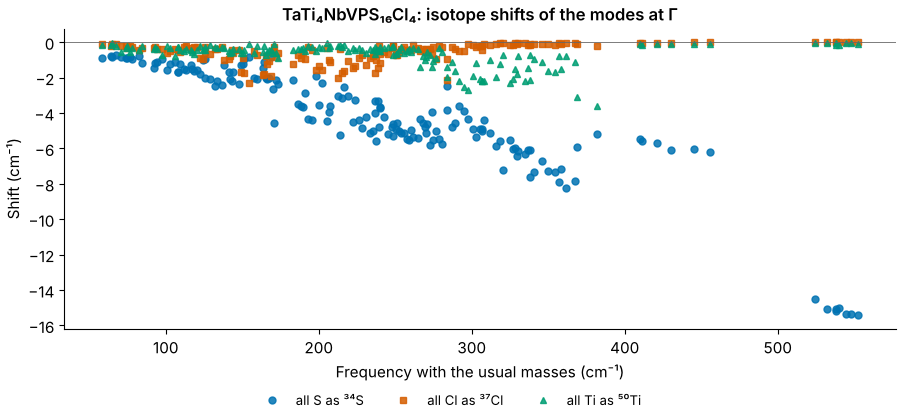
How far each real mode at Γ of ordering F1-1 (P1) moves when all atoms of one element are given another isotope's mass.
